# The search for the structures of La4Pr3Mo4O24

The nominal charges in La4Pr3Mo4O24 are La +3, Pr +4, Mo +6 and O -2. A search relaxed 32836 starts, in cells of up to 35 atoms, and found 3628 distinct states, numbered from the lowest. These energies come from a learned interatomic potential, not from DFT, and are for static structures at zero pressure. They are in meV per atom above the lowest state. A structure is given by its space group, its conventional cell in Å and degrees, and one atom of each site, with its Wyckoff position and fractional coordinates. Wave vectors and meshes refer to the primitive cell that was calculated, which isn't always the one printed. An atom's neighbours are those within 1.2 times the distance of its nearest, with each distance scaled by the two atoms' covalent radii, and any within the sum of those radii.

## The course of the search

Of the states, 20 lie within 5 meV/atom of the lowest, 100 within 10, 653 within 25, 1932 within 50 and 2814 within 100. After the first search, 3 more lineages each began from starts of their own, and then all were merged. Before the merger the first search ended at 0.0 meV/atom, and the others at +2.6, +22.9 and +2.5. No start reached the lowest state directly: it came from changing or reordering another, so a lower state may well exist. Within 50 meV/atom of it, starts reached 1927 states, 1280 of them only once and 209 twice. By the Chao1 estimate about 3898 more in that range were missed.

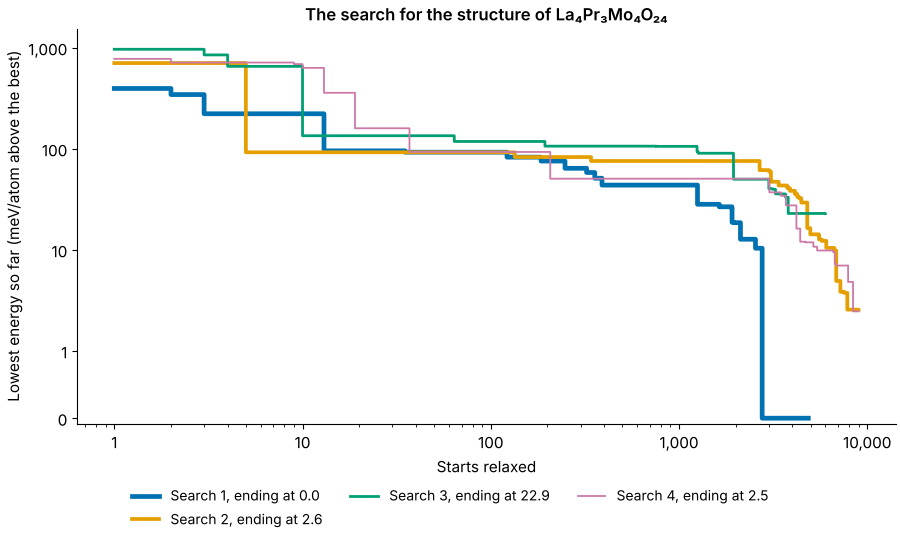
The lowest energy against the number of starts in 4 independent searches, which ended at 0.0, 2.6, 22.9 and 2.5 meV/atom above the lowest state. They were then merged, and 3,960 more starts, not shown, found nothing lower. The energy axis is linear up to 1 meV/atom and logarithmic above.

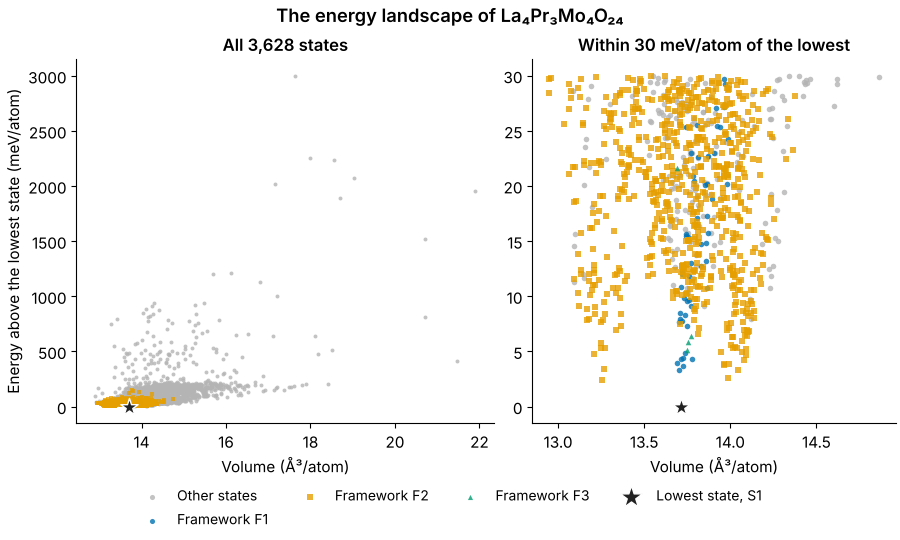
The energy and volume of the 3,628 states that the search relaxed fully, of which 915 lie within 30 meV/atom of the lowest. The lowest, S1, has space group P1 and 13.71 Å³/atom. Only the lower starts were followed to the end, so high states are under-counted. A framework's colour marks any state that loosely matches its geometry, in a cell of any size.

## The low-lying structures

S1, with 35 atoms in the cell that was calculated:
P1; a 7.034, b 7.197, c 9.956, α 107.6, β 92.1, γ 90.8
La 0.994 0.716 0.450
La 0.746 0.921 0.836
La 0.284 0.235 0.418
La 0.411 0.603 0.147
Pr 0.238 0.129 0.759
Pr 0.724 0.355 0.670
Pr 0.236 0.648 0.789
Mo 0.378 0.041 0.064
Mo 0.514 0.791 0.516
Mo 0.938 0.485 0.004
Mo 0.818 0.144 0.293
O 0.888 0.633 0.888
O 0.402 0.379 0.676
O 0.358 0.949 0.219
O 0.973 0.974 0.328
O 0.212 0.458 0.929
O 0.640 0.765 0.358
O 0.490 0.143 0.933
O 0.027 0.244 0.585
O 0.329 0.593 0.437
O 0.474 0.780 0.970
O 0.030 0.456 0.605
O 0.419 0.825 0.718
O 0.690 0.644 0.584
O 0.363 0.286 0.189
O 0.909 0.240 0.871
O 0.640 0.223 0.419
O 0.301 0.958 0.513
O 0.067 0.599 0.169
O 0.036 0.846 0.695
O 0.154 0.986 0.972
O 0.655 0.024 0.626
O 0.719 0.477 0.078
O 0.972 0.348 0.313
O 0.721 0.057 0.119
La has 7 to 10 O at 2.33–2.80 Å; Pr has 7 to 9 O at 2.08–2.71 Å (uncounted ones from 2.69); Mo has 4 to 6 O at 1.75–2.09 Å, not counting any longer bonds; O–O contacts of 1.48 Å.
Volume 13.71 Å³/atom. Energy 0.0 meV/atom.
By those neighbours, the La polyhedra share corners, edges and faces with one another and form a three-dimensional network; the Pr polyhedra share corners, edges and faces with one another and form sheets; no two Mo share an anion. All the bonds between cations and anions together form a three-dimensional network.

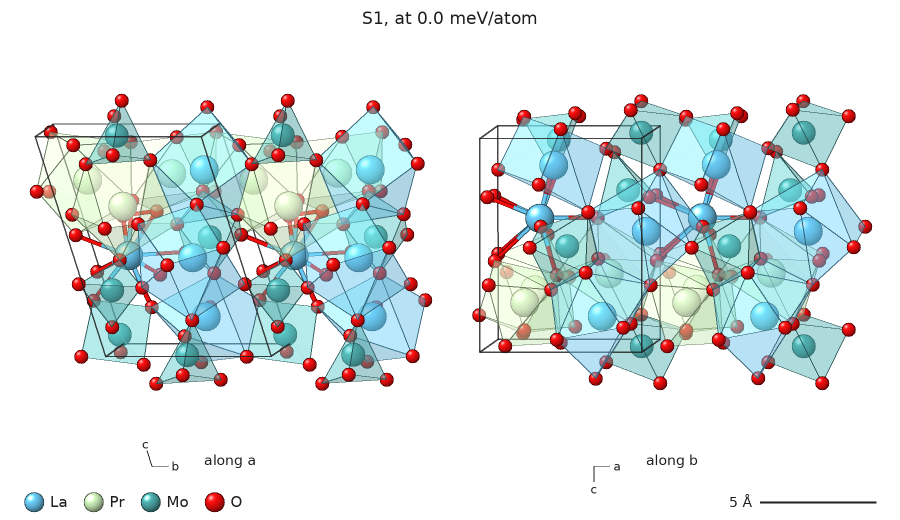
S1, at 0.0 meV/atom, seen along a (left) and along b (right), with its conventional cell outlined. Polyhedra are drawn round La, Pr and Mo where four to nine neighbours enclose it.

S2, with 35 atoms in the cell that was calculated:
P1; a 5.344, b 8.664, c 10.559, α 77.7, β 76.5, γ 89.9
La 0.091 0.610 0.472
La 0.487 0.421 0.751
La 0.281 0.506 0.116
La 0.372 0.983 0.948
Pr 0.590 0.891 0.577
Pr 0.212 0.059 0.320
Pr 0.724 0.811 0.231
Mo 0.821 0.215 0.043
Mo 0.687 0.359 0.365
Mo 0.997 0.120 0.702
Mo 0.921 0.693 0.819
O 0.672 0.548 0.904
O 0.898 0.587 0.272
O 0.650 0.324 0.168
O 0.256 0.977 0.728
O 0.317 0.765 0.162
O 0.971 0.094 0.897
O 0.757 0.873 0.789
O 0.413 0.823 0.411
O 0.912 0.851 0.385
O 0.081 0.365 0.966
O 0.564 0.249 0.955
O 0.208 0.645 0.700
O 0.560 0.025 0.147
O 0.759 0.651 0.652
O 0.657 0.163 0.738
O 0.024 0.064 0.132
O 0.017 0.304 0.296
O 0.147 0.314 0.651
O 0.421 0.484 0.332
O 0.556 0.747 0.063
O 0.987 0.057 0.548
O 0.076 0.714 0.949
O 0.539 0.163 0.425
O 0.711 0.409 0.517
La has 7 to 10 O at 2.36–2.82 Å (uncounted ones from 2.91); Pr has 7 O at 2.15–2.61 Å; Mo has 4 to 6 O at 1.76–2.19 Å (uncounted ones from 2.22); O–O contacts of 1.48 Å.
Volume 13.26 Å³/atom. Energy +2.5 meV/atom.
By those neighbours, the La polyhedra share corners, edges and faces with one another and form a three-dimensional network; the Pr polyhedra share edges with one another and form chains; the Mo polyhedra share corners with one another and form isolated groups. All the bonds between cations and anions together form a three-dimensional network.

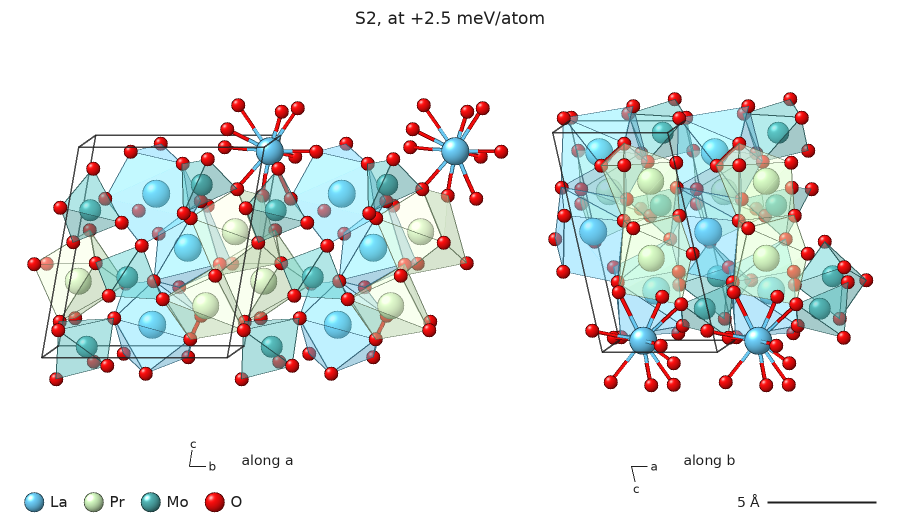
S2, at +2.5 meV/atom, seen along a (left) and along b (right), with its conventional cell outlined. Polyhedra are drawn round La, Pr and Mo where four to nine neighbours enclose it.

S3, with 35 atoms in the cell that was calculated:
P1; a 5.582, b 9.090, c 10.456, α 73.4, β 74.7, γ 88.9
La 0.397 0.256 0.060
La 0.102 0.902 0.616
La 0.936 0.994 0.977
La 0.316 0.753 0.263
Pr 0.494 0.731 0.884
Pr 0.016 0.439 0.790
Pr 0.544 0.155 0.736
Mo 0.902 0.555 0.086
Mo 0.233 0.310 0.469
Mo 0.689 0.633 0.557
Mo 0.639 0.092 0.345
O 0.912 0.052 0.390
O 0.469 0.134 0.522
O 0.850 0.414 0.240
O 0.971 0.754 0.464
O 0.705 0.481 0.993
O 0.182 0.500 0.963
O 0.315 0.363 0.606
O 0.592 0.624 0.414
O 0.461 0.916 0.392
O 0.756 0.442 0.632
O 0.761 0.953 0.793
O 0.400 0.686 0.666
O 0.128 0.706 0.089
O 0.232 0.222 0.880
O 0.743 0.136 0.158
O 0.736 0.226 0.871
O 0.837 0.676 0.726
O 0.192 0.998 0.145
O 0.962 0.192 0.558
O 0.392 0.256 0.302
O 0.680 0.716 0.081
O 0.426 0.973 0.051
O 0.159 0.487 0.373
O 0.267 0.943 0.797
La has 8 or 9 O at 2.37–2.86 Å; Pr has 7 or 8 O at 2.18–2.69 Å; Mo has 4 or 5 O at 1.70–2.10 Å, not counting any longer bonds; O–O contacts of 1.47 Å.
Volume 13.99 Å³/atom. Energy +2.6 meV/atom.
By those neighbours, the La polyhedra share edges and faces with one another and form sheets; the Pr polyhedra share corners and edges with one another and form sheets; the Mo polyhedra share edges with one another and form isolated groups. All the bonds between cations and anions together form a three-dimensional network.

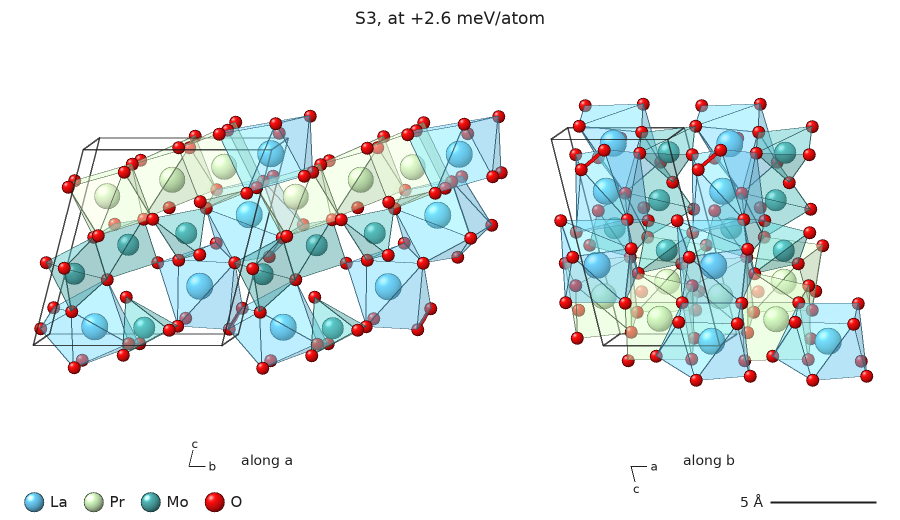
S3, at +2.6 meV/atom, seen along a (left) and along b (right), with its conventional cell outlined. Polyhedra are drawn round La, Pr and Mo.

S4, with 35 atoms in the cell that was calculated:
P1; a 5.545, b 8.883, c 10.538, α 101.2, β 104.4, γ 91.5
La 0.574 0.301 0.934
La 0.110 0.025 0.032
La 0.470 0.828 0.725
La 0.757 0.192 0.291
Pr 0.643 0.733 0.100
Pr 0.206 0.452 0.190
Pr 0.835 0.638 0.445
Mo 0.915 0.087 0.669
Mo 0.055 0.614 0.910
Mo 0.374 0.463 0.538
Mo 0.292 0.860 0.311
O 0.133 0.031 0.289
O 0.633 0.614 0.610
O 0.013 0.704 0.282
O 0.910 0.181 0.539
O 0.345 0.514 0.005
O 0.878 0.524 0.022
O 0.186 0.609 0.608
O 0.535 0.401 0.396
O 0.599 0.933 0.298
O 0.939 0.887 0.619
O 0.637 0.101 0.723
O 0.410 0.336 0.643
O 0.927 0.265 0.117
O 0.283 0.753 0.882
O 0.200 0.798 0.109
O 0.163 0.142 0.821
O 0.967 0.466 0.774
O 0.673 0.989 0.070
O 0.368 0.863 0.485
O 0.485 0.649 0.276
O 0.412 0.251 0.117
O 0.646 0.029 0.939
O 0.070 0.419 0.386
O 0.805 0.748 0.892
La has 7 or 8 O at 2.34–2.70 Å; Pr has 7 to 9 O at 2.13–2.68 Å; Mo has 4 or 5 O at 1.70–2.02 Å, not counting any longer bonds; O–O contacts of 1.46 Å.
Volume 14.04 Å³/atom. Energy +3.3 meV/atom.
By those neighbours, the La polyhedra share corners, edges and faces with one another and form chains; the Pr polyhedra share edges with one another and form chains; no two Mo share an anion. All the bonds between cations and anions together form a three-dimensional network.

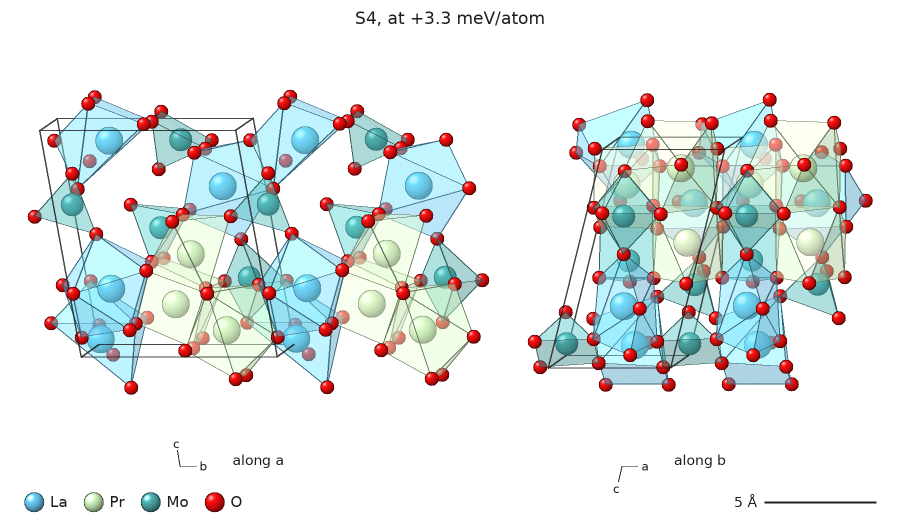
S4, at +3.3 meV/atom, seen along a (left) and along b (right), with its conventional cell outlined. Polyhedra are drawn round La, Pr and Mo.

S5, with 35 atoms in the cell that was calculated:
P1; a 7.065, b 7.191, c 9.924, α 107.9, β 91.9, γ 90.4
La 0.994 0.691 0.441
La 0.750 0.905 0.827
La 0.417 0.582 0.137
La 0.729 0.338 0.664
Pr 0.291 0.216 0.409
Pr 0.242 0.112 0.749
Pr 0.240 0.631 0.778
Mo 0.383 0.024 0.056
Mo 0.516 0.771 0.508
Mo 0.948 0.469 0.997
Mo 0.825 0.123 0.284
O 0.898 0.620 0.884
O 0.398 0.358 0.662
O 0.362 0.931 0.212
O 0.972 0.947 0.318
O 0.218 0.441 0.921
O 0.642 0.739 0.348
O 0.494 0.130 0.927
O 0.034 0.223 0.568
O 0.333 0.572 0.435
O 0.480 0.762 0.961
O 0.036 0.438 0.596
O 0.423 0.811 0.711
O 0.697 0.626 0.576
O 0.369 0.269 0.185
O 0.728 0.462 0.071
O 0.643 0.203 0.407
O 0.309 0.941 0.502
O 0.075 0.577 0.164
O 0.041 0.828 0.686
O 0.160 0.971 0.965
O 0.660 0.002 0.617
O 0.917 0.223 0.863
O 0.982 0.324 0.305
O 0.729 0.038 0.110
La has 7 to 9 O at 2.34–2.78 Å; Pr has 8 to 10 O at 2.09–2.89 Å; Mo has 4 to 6 O at 1.75–2.08 Å, not counting any longer bonds; O–O contacts of 1.48 Å.
Volume 13.70 Å³/atom. Energy +3.3 meV/atom.
By those neighbours, the La polyhedra share corners and edges with one another and form a three-dimensional network; the Pr polyhedra share edges and faces with one another and form chains; no two Mo share an anion. All the bonds between cations and anions together form a three-dimensional network.

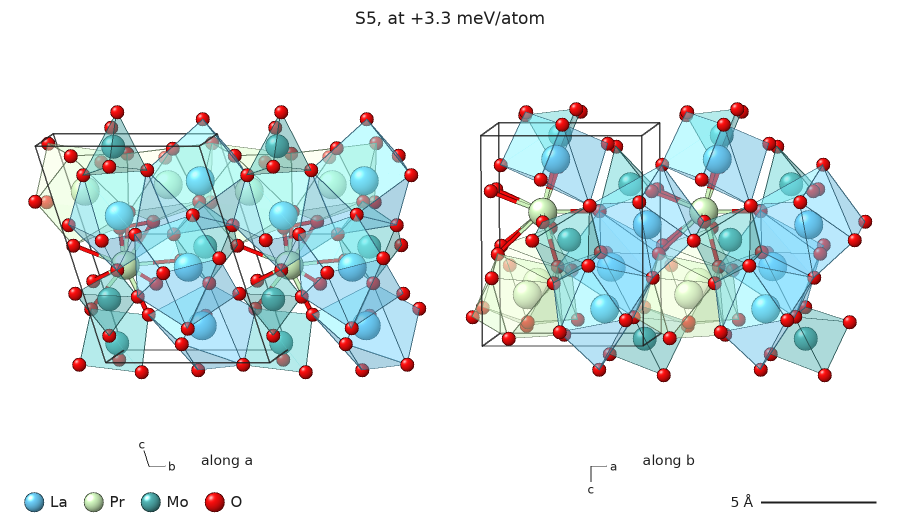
S5, at +3.3 meV/atom, seen along a (left) and along b (right), with its conventional cell outlined. Polyhedra are drawn round La, Pr and Mo where four to nine neighbours enclose it.

S6, with 35 atoms in the cell that was calculated:
P1; a 5.340, b 8.658, c 10.581, α 77.8, β 76.5, γ 90.0
La 0.493 0.422 0.749
La 0.283 0.506 0.115
La 0.584 0.892 0.578
La 0.370 0.985 0.949
Pr 0.088 0.615 0.467
Pr 0.210 0.060 0.319
Pr 0.721 0.810 0.230
Mo 0.819 0.216 0.043
Mo 0.687 0.362 0.364
Mo 0.996 0.120 0.703
Mo 0.926 0.693 0.818
O 0.674 0.550 0.901
O 0.901 0.588 0.271
O 0.647 0.327 0.168
O 0.251 0.978 0.734
O 0.318 0.765 0.160
O 0.962 0.094 0.900
O 0.758 0.872 0.789
O 0.408 0.820 0.408
O 0.911 0.849 0.383
O 0.079 0.366 0.966
O 0.561 0.251 0.956
O 0.217 0.648 0.699
O 0.557 0.026 0.148
O 0.772 0.649 0.648
O 0.655 0.162 0.737
O 0.022 0.065 0.132
O 0.017 0.305 0.294
O 0.146 0.314 0.654
O 0.420 0.489 0.334
O 0.558 0.749 0.060
O 0.995 0.057 0.549
O 0.077 0.712 0.948
O 0.538 0.167 0.423
O 0.719 0.410 0.515
La has 8 to 10 O at 2.36–2.84 Å; Pr has 7 O at 2.16–2.77 Å; Mo has 4 to 6 O at 1.76–2.18 Å (uncounted ones from 2.22); O–O contacts of 1.48 Å.
Volume 13.27 Å³/atom. Energy +3.4 meV/atom.
By those neighbours, the La polyhedra share edges and faces with one another and form chains; the Pr polyhedra share corners and edges with one another and form chains; the Mo polyhedra share corners with one another and form isolated groups. All the bonds between cations and anions together form a three-dimensional network.

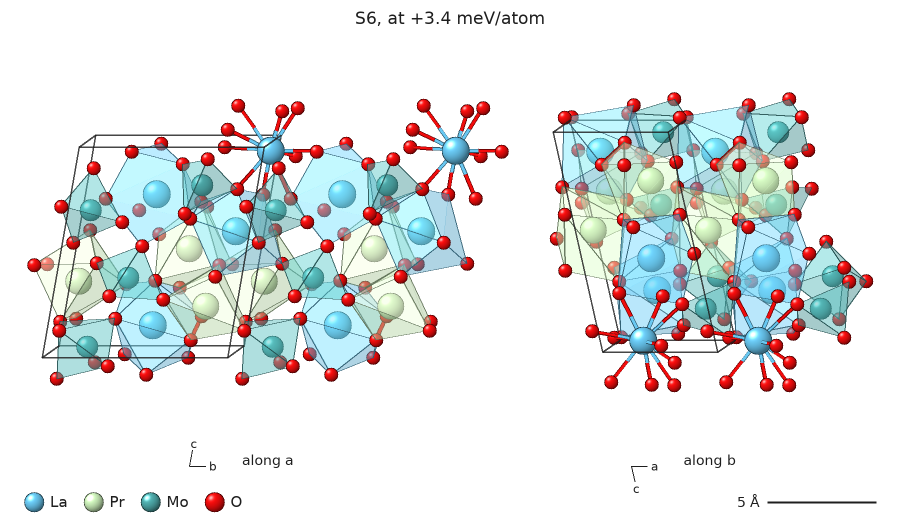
S6, at +3.4 meV/atom, seen along a (left) and along b (right), with its conventional cell outlined. Polyhedra are drawn round La, Pr and Mo where four to nine neighbours enclose it.

S7, with 35 atoms in the cell that was calculated:
P1; a 7.037, b 7.218, c 9.949, α 107.9, β 92.2, γ 90.7
La 0.995 0.689 0.442
La 0.750 0.903 0.829
La 0.243 0.113 0.751
La 0.412 0.585 0.141
Pr 0.293 0.216 0.410
Pr 0.728 0.337 0.660
Pr 0.240 0.632 0.780
Mo 0.382 0.024 0.058
Mo 0.517 0.772 0.509
Mo 0.940 0.469 0.996
Mo 0.827 0.122 0.288
O 0.891 0.617 0.881
O 0.406 0.362 0.662
O 0.361 0.933 0.215
O 0.975 0.946 0.320
O 0.216 0.447 0.922
O 0.643 0.742 0.350
O 0.496 0.127 0.931
O 0.029 0.224 0.566
O 0.333 0.572 0.434
O 0.478 0.764 0.964
O 0.032 0.438 0.599
O 0.424 0.808 0.712
O 0.696 0.626 0.577
O 0.369 0.269 0.187
O 0.720 0.463 0.069
O 0.644 0.203 0.410
O 0.307 0.938 0.501
O 0.068 0.574 0.163
O 0.039 0.823 0.687
O 0.158 0.971 0.967
O 0.657 0.006 0.620
O 0.912 0.224 0.863
O 0.984 0.323 0.307
O 0.731 0.038 0.114
La has 7 or 9 O at 2.34–2.75 Å; Pr has 7 to 10 O at 2.08–2.88 Å (uncounted ones from 2.70); Mo has 4 to 6 O at 1.74–2.09 Å, not counting any longer bonds; O–O contacts of 1.48 Å.
Volume 13.73 Å³/atom. Energy +3.6 meV/atom.
By those neighbours, the La polyhedra share corners and edges with one another and form a three-dimensional network; the Pr polyhedra share corners and edges with one another and form chains; no two Mo share an anion. All the bonds between cations and anions together form a three-dimensional network.

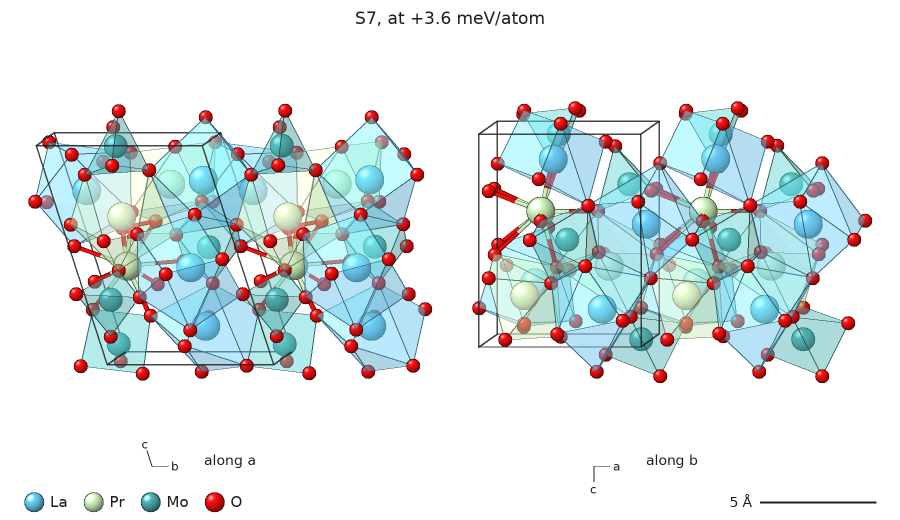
S7, at +3.6 meV/atom, seen along a (left) and along b (right), with its conventional cell outlined. Polyhedra are drawn round La, Pr and Mo where four to nine neighbours enclose it.

S8, with 35 atoms in the cell that was calculated:
P1; a 5.598, b 9.120, c 10.402, α 72.9, β 74.8, γ 89.2
La 0.402 0.253 0.063
La 0.101 0.903 0.618
La 0.025 0.442 0.792
La 0.944 0.991 0.982
Pr 0.491 0.729 0.890
Pr 0.550 0.154 0.739
Pr 0.315 0.753 0.266
Mo 0.894 0.555 0.096
Mo 0.238 0.310 0.468
Mo 0.688 0.635 0.561
Mo 0.640 0.089 0.349
O 0.906 0.043 0.401
O 0.322 0.361 0.606
O 0.831 0.417 0.254
O 0.978 0.749 0.464
O 0.705 0.483 0.998
O 0.178 0.496 0.977
O 0.754 0.443 0.633
O 0.586 0.631 0.417
O 0.458 0.916 0.393
O 0.964 0.195 0.560
O 0.269 0.941 0.801
O 0.393 0.682 0.672
O 0.121 0.708 0.096
O 0.738 0.222 0.876
O 0.753 0.140 0.162
O 0.762 0.951 0.799
O 0.826 0.681 0.726
O 0.185 0.995 0.160
O 0.470 0.133 0.525
O 0.386 0.249 0.304
O 0.672 0.715 0.089
O 0.419 0.970 0.062
O 0.174 0.488 0.370
O 0.237 0.218 0.885
La has 8 or 9 O at 2.36–2.83 Å; Pr has 8 O at 2.19–2.69 Å; Mo has 4 or 5 O at 1.70–2.10 Å, not counting any longer bonds; O–O contacts of 1.50 Å.
Volume 13.96 Å³/atom. Energy +3.7 meV/atom.
By those neighbours, the La polyhedra share edges and faces with one another and form sheets; the Pr polyhedra share edges with one another and form isolated groups; the Mo polyhedra share edges with one another and form isolated groups. All the bonds between cations and anions together form a three-dimensional network.

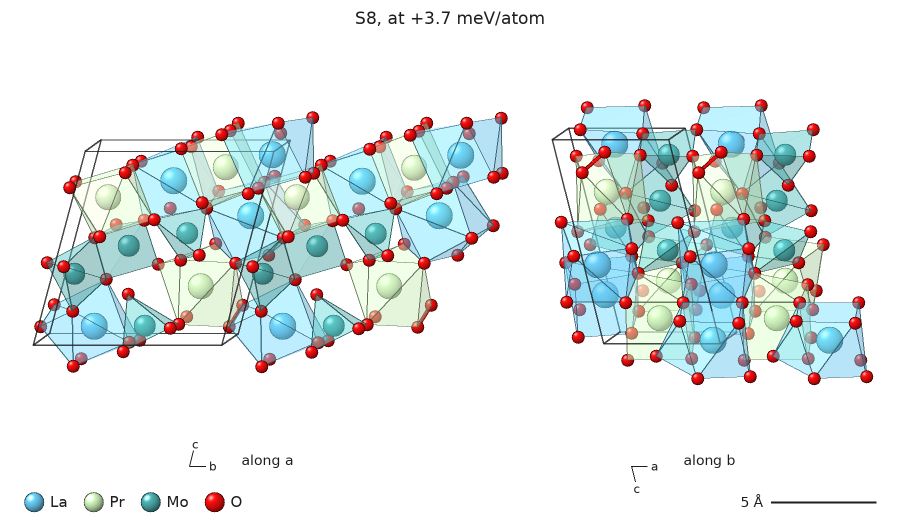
S8, at +3.7 meV/atom, seen along a (left) and along b (right), with its conventional cell outlined. Polyhedra are drawn round La, Pr and Mo.

S9, with 35 atoms in the cell that was calculated:
P1; a 5.608, b 9.076, c 10.417, α 73.1, β 74.8, γ 88.9
La 0.493 0.727 0.886
La 0.399 0.253 0.060
La 0.103 0.903 0.613
La 0.945 0.993 0.976
Pr 0.016 0.437 0.792
Pr 0.548 0.157 0.733
Pr 0.318 0.754 0.262
Mo 0.896 0.552 0.093
Mo 0.236 0.312 0.466
Mo 0.694 0.633 0.554
Mo 0.640 0.092 0.344
O 0.907 0.046 0.394
O 0.473 0.138 0.519
O 0.839 0.410 0.248
O 0.977 0.752 0.459
O 0.704 0.479 0.995
O 0.174 0.495 0.969
O 0.314 0.364 0.605
O 0.591 0.627 0.411
O 0.459 0.917 0.389
O 0.758 0.441 0.630
O 0.763 0.955 0.792
O 0.407 0.686 0.664
O 0.120 0.703 0.095
O 0.233 0.221 0.881
O 0.748 0.138 0.157
O 0.736 0.224 0.873
O 0.846 0.675 0.723
O 0.183 0.995 0.155
O 0.965 0.195 0.554
O 0.387 0.253 0.300
O 0.674 0.713 0.087
O 0.416 0.969 0.056
O 0.170 0.491 0.368
O 0.267 0.946 0.794
La has 8 or 9 O at 2.35–2.86 Å; Pr has 7 or 8 O at 2.20–2.65 Å; Mo has 4 or 5 O at 1.70–2.09 Å, not counting any longer bonds; O–O contacts of 1.50 Å.
Volume 13.96 Å³/atom. Energy +3.8 meV/atom.
By those neighbours, the La polyhedra share edges and faces with one another and form sheets; the Pr polyhedra share edges with one another and form isolated groups and chains; the Mo polyhedra share edges with one another and form isolated groups. All the bonds between cations and anions together form a three-dimensional network.

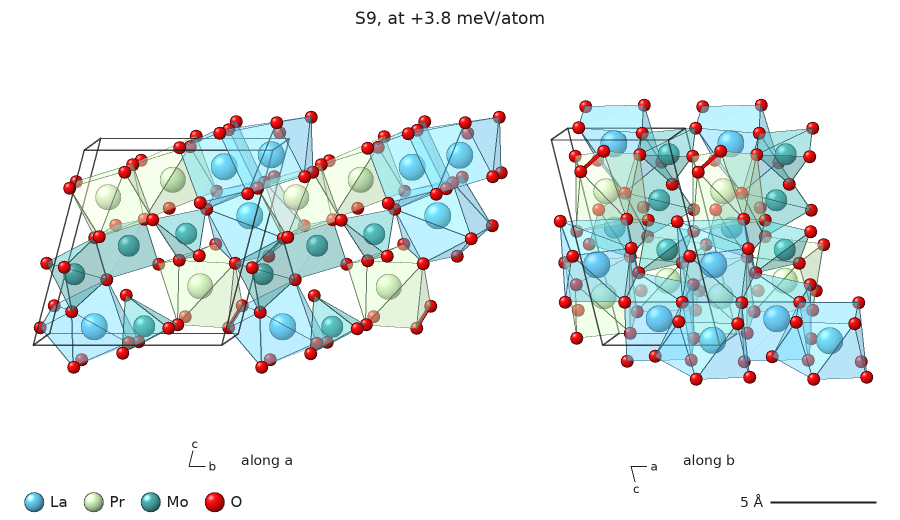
S9, at +3.8 meV/atom, seen along a (left) and along b (right), with its conventional cell outlined. Polyhedra are drawn round La, Pr and Mo.

S10, with 35 atoms in the cell that was calculated:
P1; a 5.596, b 9.113, c 10.412, α 73.1, β 75.0, γ 89.2
La 0.097 0.901 0.620
La 0.026 0.441 0.793
La 0.944 0.991 0.983
La 0.313 0.753 0.267
Pr 0.489 0.729 0.891
Pr 0.411 0.251 0.059
Pr 0.548 0.153 0.740
Mo 0.894 0.552 0.095
Mo 0.234 0.307 0.469
Mo 0.684 0.632 0.564
Mo 0.635 0.087 0.350
O 0.905 0.046 0.397
O 0.318 0.358 0.606
O 0.826 0.418 0.254
O 0.969 0.750 0.468
O 0.703 0.478 0.999
O 0.178 0.492 0.980
O 0.752 0.441 0.636
O 0.585 0.626 0.420
O 0.456 0.912 0.399
O 0.961 0.191 0.560
O 0.268 0.942 0.800
O 0.388 0.679 0.675
O 0.118 0.708 0.093
O 0.739 0.222 0.877
O 0.740 0.133 0.162
O 0.759 0.951 0.799
O 0.824 0.679 0.729
O 0.191 0.002 0.155
O 0.468 0.132 0.524
O 0.384 0.249 0.303
O 0.674 0.714 0.086
O 0.419 0.973 0.056
O 0.164 0.484 0.373
O 0.241 0.219 0.886
La has 8 or 9 O at 2.36–2.83 Å; Pr has 8 O at 2.19–2.68 Å; Mo has 4 or 5 O at 1.70–2.09 Å, not counting any longer bonds; O–O contacts of 1.49 Å.
Volume 13.99 Å³/atom. Energy +3.9 meV/atom.
By those neighbours, the La polyhedra share edges with one another and form a three-dimensional network; the Pr polyhedra share edges with one another and form chains; the Mo polyhedra share edges with one another and form isolated groups. All the bonds between cations and anions together form a three-dimensional network.

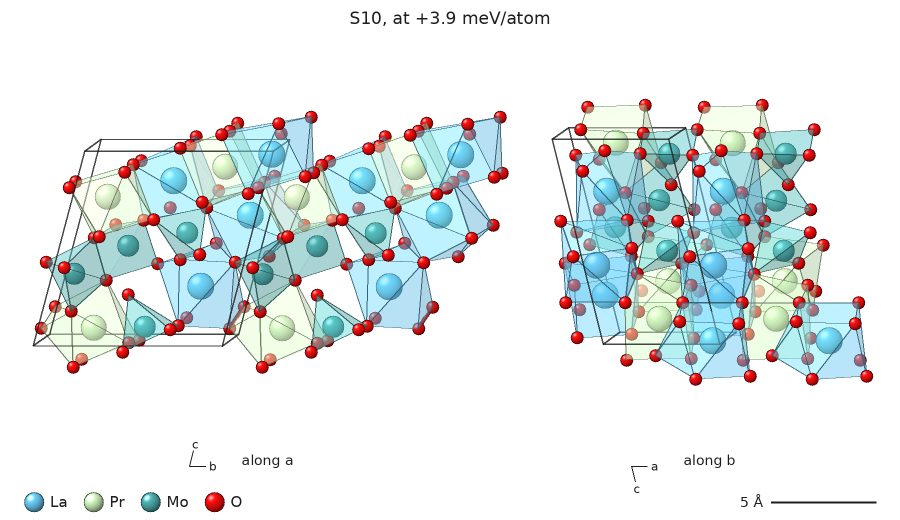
S10, at +3.9 meV/atom, seen along a (left) and along b (right), with its conventional cell outlined. Polyhedra are drawn round La, Pr and Mo.

S11, with 35 atoms in the cell that was calculated:
P1; a 7.054, b 7.192, c 9.912, α 107.6, β 91.7, γ 90.7
La 0.990 0.713 0.450
La 0.283 0.235 0.416
La 0.412 0.601 0.147
La 0.723 0.357 0.675
Pr 0.744 0.919 0.829
Pr 0.237 0.129 0.759
Pr 0.235 0.648 0.789
Mo 0.386 0.038 0.061
Mo 0.513 0.791 0.514
Mo 0.940 0.486 0.006
Mo 0.819 0.141 0.290
O 0.890 0.637 0.892
O 0.394 0.379 0.675
O 0.362 0.947 0.217
O 0.974 0.973 0.328
O 0.212 0.458 0.930
O 0.642 0.766 0.356
O 0.498 0.139 0.928
O 0.030 0.245 0.584
O 0.330 0.593 0.433
O 0.480 0.775 0.966
O 0.033 0.456 0.603
O 0.416 0.822 0.716
O 0.691 0.645 0.583
O 0.369 0.284 0.186
O 0.911 0.238 0.875
O 0.640 0.220 0.416
O 0.303 0.959 0.513
O 0.067 0.599 0.172
O 0.030 0.848 0.696
O 0.162 0.985 0.970
O 0.655 0.021 0.628
O 0.720 0.477 0.081
O 0.972 0.345 0.310
O 0.725 0.052 0.115
La has 7 to 10 O at 2.33–2.81 Å; Pr has 8 or 9 O at 2.07–2.71 Å; Mo has 4 to 6 O at 1.74–2.09 Å, not counting any longer bonds; O–O contacts of 1.47 Å.
Volume 13.69 Å³/atom. Energy +3.9 meV/atom.
By those neighbours, the La polyhedra share corners, edges and faces with one another and form sheets; the Pr polyhedra share edges and faces with one another and form sheets; no two Mo share an anion. All the bonds between cations and anions together form a three-dimensional network.

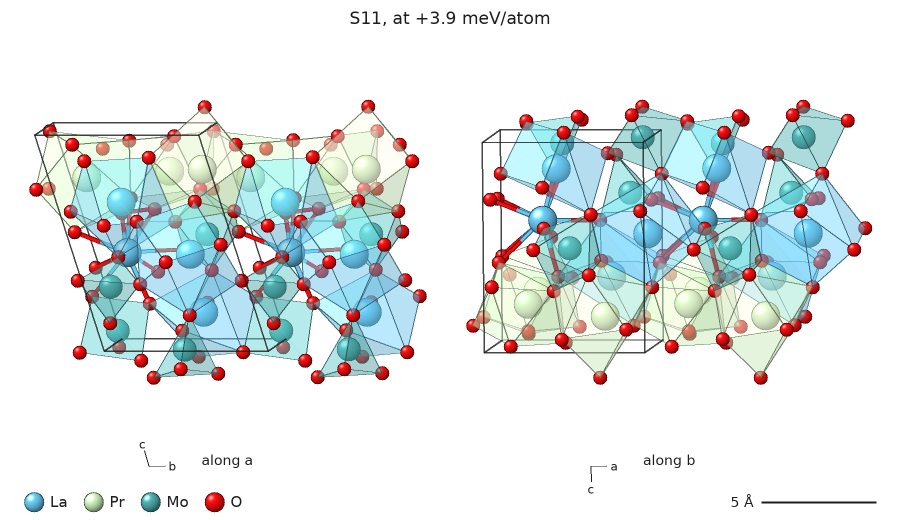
S11, at +3.9 meV/atom, seen along a (left) and along b (right), with its conventional cell outlined. Polyhedra are drawn round La, Pr and Mo where four to nine neighbours enclose it.

S12, with 35 atoms in the cell that was calculated:
P1; a 5.647, b 8.963, c 10.538, α 105.4, β 105.4, γ 91.9
La 0.605 0.727 0.105
La 0.258 0.899 0.372
La 0.077 0.992 0.021
La 0.417 0.758 0.734
Pr 0.538 0.253 0.938
Pr 0.187 0.427 0.192
Pr 0.719 0.160 0.270
Mo 0.000 0.550 0.905
Mo 0.301 0.313 0.528
Mo 0.756 0.626 0.450
Mo 0.027 0.089 0.653
O 0.714 0.055 0.617
O 0.095 0.368 0.388
O 0.894 0.404 0.756
O 0.560 0.752 0.525
O 0.289 0.471 0.994
O 0.853 0.497 0.032
O 0.600 0.437 0.363
O 0.992 0.613 0.589
O 0.145 0.909 0.597
O 0.480 0.189 0.446
O 0.930 0.938 0.199
O 0.894 0.690 0.334
O 0.776 0.701 0.900
O 0.382 0.232 0.117
O 0.124 0.119 0.837
O 0.425 0.946 0.200
O 0.365 0.653 0.252
O 0.664 0.004 0.850
O 0.017 0.137 0.478
O 0.305 0.264 0.699
O 0.227 0.712 0.906
O 0.543 0.975 0.952
O 0.473 0.492 0.622
O 0.896 0.232 0.111
La has 8 O at 2.34–2.85 Å (uncounted ones from 2.89); Pr has 7 or 8 O at 2.09–2.60 Å; Mo has 4 or 5 O at 1.70–2.07 Å, not counting any longer bonds; O–O contacts of 1.49 Å.
Volume 14.08 Å³/atom. Energy +4.2 meV/atom.
By those neighbours, the La polyhedra share corners and edges with one another and form sheets; the Pr polyhedra share edges with one another and form chains; the Mo polyhedra share edges with one another and form isolated groups. All the bonds between cations and anions together form a three-dimensional network.

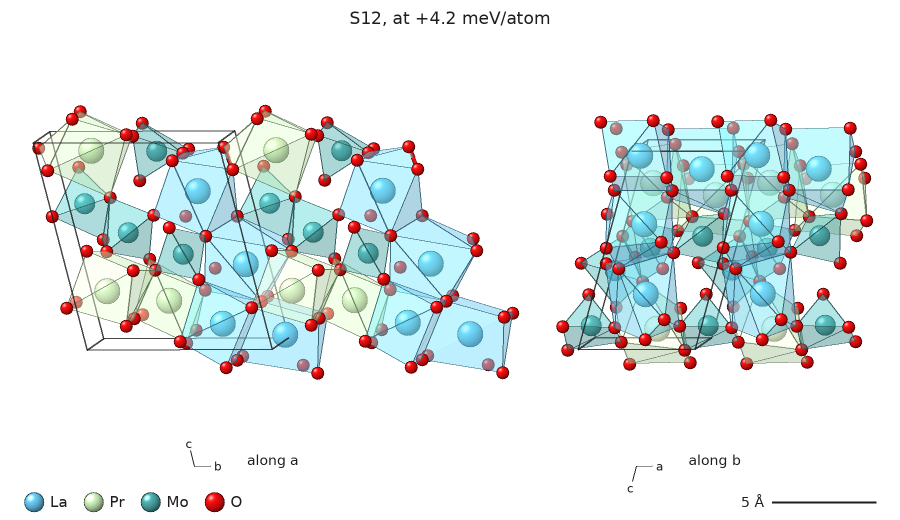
S12, at +4.2 meV/atom, seen along a (left) and along b (right), with its conventional cell outlined. Polyhedra are drawn round La, Pr and Mo.

S13, with 35 atoms in the cell that was calculated:
P1; a 7.056, b 7.180, c 9.963, α 107.9, β 92.1, γ 90.8
La 0.992 0.714 0.449
La 0.746 0.919 0.833
La 0.282 0.233 0.416
La 0.724 0.356 0.674
Pr 0.239 0.129 0.758
Pr 0.412 0.606 0.140
Pr 0.237 0.648 0.787
Mo 0.384 0.045 0.062
Mo 0.511 0.787 0.513
Mo 0.943 0.488 0.007
Mo 0.817 0.142 0.291
O 0.897 0.637 0.892
O 0.395 0.377 0.674
O 0.360 0.947 0.215
O 0.969 0.970 0.325
O 0.216 0.459 0.931
O 0.631 0.758 0.353
O 0.495 0.145 0.931
O 0.028 0.240 0.583
O 0.325 0.590 0.443
O 0.477 0.778 0.967
O 0.031 0.454 0.604
O 0.419 0.825 0.718
O 0.691 0.642 0.581
O 0.370 0.291 0.188
O 0.911 0.242 0.876
O 0.638 0.220 0.416
O 0.301 0.956 0.511
O 0.075 0.596 0.172
O 0.036 0.845 0.694
O 0.160 0.990 0.971
O 0.655 0.019 0.624
O 0.721 0.490 0.080
O 0.971 0.346 0.312
O 0.721 0.057 0.117
La has 8 to 10 O at 2.33–2.82 Å; Pr has 7 to 9 O at 2.07–2.67 Å; Mo has 4 to 6 O at 1.75–2.10 Å, not counting any longer bonds; O–O contacts of 1.49 Å.
Volume 13.71 Å³/atom. Energy +4.3 meV/atom.
By those neighbours, the La polyhedra share edges and faces with one another and form sheets; the Pr polyhedra share corners, edges and faces with one another and form chains; no two Mo share an anion. All the bonds between cations and anions together form a three-dimensional network.

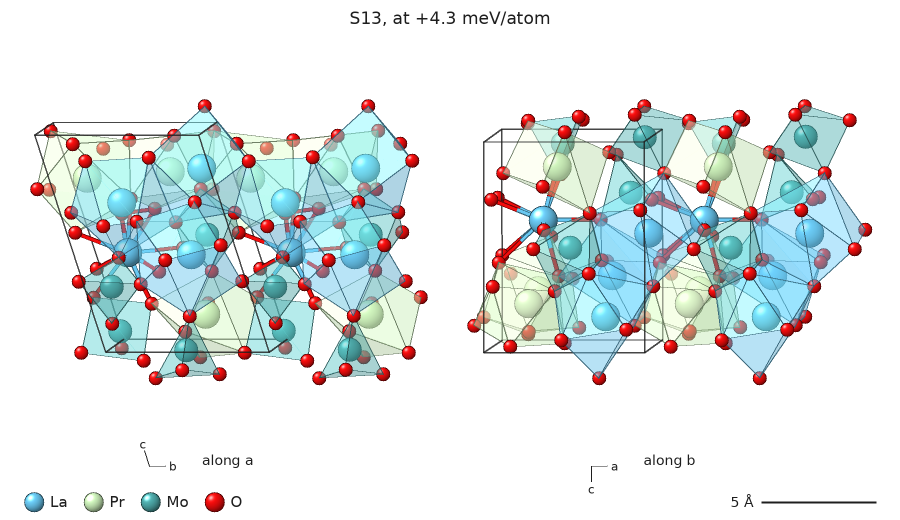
S13, at +4.3 meV/atom, seen along a (left) and along b (right), with its conventional cell outlined. Polyhedra are drawn round La, Pr and Mo where four to nine neighbours enclose it.

S14, with 35 atoms in the cell that was calculated:
P1; a 7.119, b 7.141, c 10.039, α 71.2, β 87.0, γ 89.7
La 0.992 0.303 0.436
La 0.246 0.076 0.829
La 0.702 0.790 0.403
La 0.558 0.424 0.112
Pr 0.769 0.872 0.747
Pr 0.269 0.669 0.662
Pr 0.739 0.361 0.756
Mo 0.605 0.958 0.051
Mo 0.484 0.232 0.514
Mo 0.031 0.507 0.995
Mo 0.173 0.863 0.283
O 0.088 0.346 0.895
O 0.592 0.681 0.662
O 0.614 0.068 0.198
O 0.044 0.059 0.308
O 0.775 0.556 0.910
O 0.375 0.334 0.351
O 0.499 0.830 0.938
O 0.969 0.780 0.565
O 0.684 0.427 0.493
O 0.502 0.220 0.946
O 0.983 0.564 0.603
O 0.575 0.110 0.719
O 0.338 0.369 0.619
O 0.627 0.715 0.188
O 0.240 0.521 0.075
O 0.348 0.778 0.408
O 0.690 0.083 0.479
O 0.893 0.410 0.159
O 0.957 0.146 0.679
O 0.827 0.006 0.958
O 0.314 0.021 0.587
O 0.082 0.758 0.852
O 0.006 0.670 0.306
O 0.269 0.938 0.109
La has 6 to 9 O at 2.33–2.77 Å (uncounted ones from 2.80); Pr has 7 or 8 O at 2.14–2.64 Å (uncounted ones from 2.72); Mo has 4 to 6 O at 1.75–2.10 Å, not counting any longer bonds; O–O contacts of 1.47 Å.
Volume 13.78 Å³/atom. Energy +4.3 meV/atom.
By those neighbours, the La polyhedra share corners and edges with one another and form sheets; the Pr polyhedra share corners and edges with one another and form sheets; no two Mo share an anion. All the bonds between cations and anions together form a three-dimensional network.

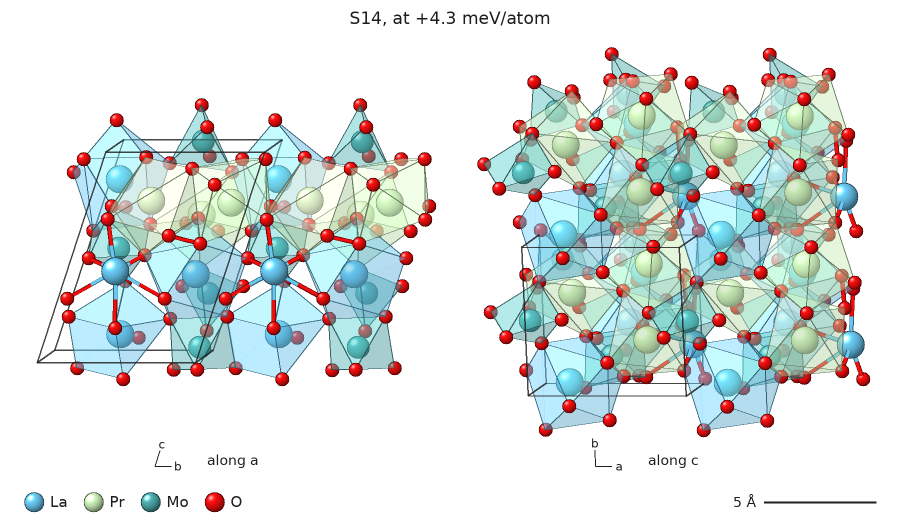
S14, at +4.3 meV/atom, seen along a (left) and along c (right), with its conventional cell outlined. Polyhedra are drawn round La, Pr and Mo where four to nine neighbours enclose it.

S15, with 35 atoms in the cell that was calculated:
P1; a 7.027, b 7.218, c 9.943, α 107.6, β 92.0, γ 90.9
La 0.003 0.700 0.441
La 0.297 0.225 0.406
La 0.250 0.121 0.751
La 0.418 0.594 0.140
Pr 0.756 0.907 0.820
Pr 0.735 0.346 0.660
Pr 0.247 0.639 0.781
Mo 0.397 0.028 0.053
Mo 0.525 0.781 0.505
Mo 0.944 0.475 0.994
Mo 0.832 0.129 0.283
O 0.895 0.623 0.878
O 0.414 0.374 0.664
O 0.373 0.938 0.210
O 0.987 0.961 0.319
O 0.221 0.454 0.921
O 0.654 0.757 0.349
O 0.512 0.126 0.922
O 0.037 0.236 0.572
O 0.342 0.582 0.423
O 0.489 0.767 0.959
O 0.041 0.448 0.595
O 0.428 0.809 0.707
O 0.702 0.634 0.573
O 0.380 0.274 0.177
O 0.723 0.469 0.068
O 0.653 0.210 0.409
O 0.314 0.946 0.501
O 0.072 0.585 0.160
O 0.039 0.834 0.687
O 0.172 0.974 0.962
O 0.664 0.014 0.621
O 0.918 0.229 0.865
O 0.985 0.333 0.302
O 0.738 0.041 0.109
La has 7 to 10 O at 2.35–2.81 Å; Pr has 7 to 9 O at 2.06–2.75 Å (uncounted ones from 2.70); Mo has 4 to 6 O at 1.74–2.09 Å, not counting any longer bonds; O–O contacts of 1.47 Å.
Volume 13.72 Å³/atom. Energy +4.4 meV/atom.
By those neighbours, the La polyhedra share corners, edges and faces with one another and form a three-dimensional network; the Pr polyhedra share corners and edges with one another and form sheets; no two Mo share an anion. All the bonds between cations and anions together form a three-dimensional network.

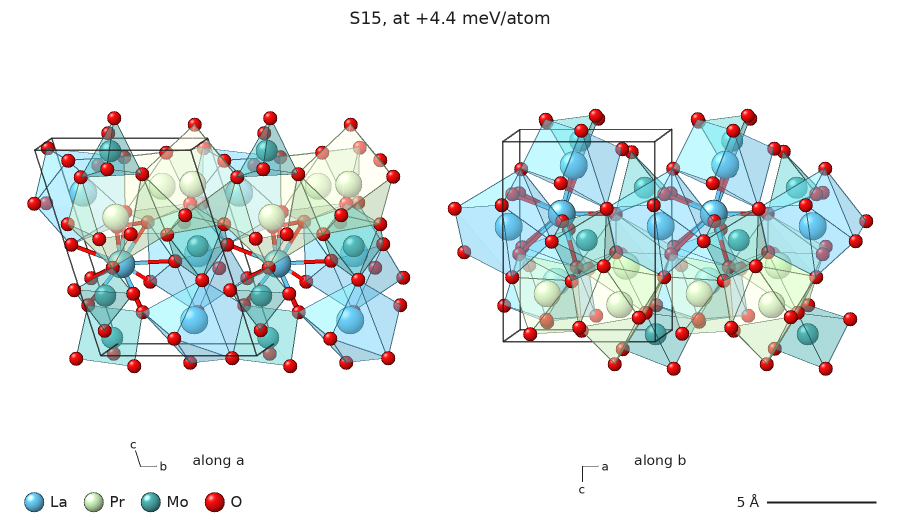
S15, at +4.4 meV/atom, seen along a (left) and along b (right), with its conventional cell outlined. Polyhedra are drawn round La, Pr and Mo where four to nine neighbours enclose it.

S16, with 35 atoms in the cell that was calculated:
P1; a 5.645, b 8.950, c 10.524, α 105.1, β 104.9, γ 92.0
La 0.603 0.729 0.104
La 0.550 0.252 0.932
La 0.256 0.899 0.370
La 0.415 0.759 0.734
Pr 0.197 0.427 0.192
Pr 0.090 0.999 0.027
Pr 0.723 0.161 0.269
Mo 0.999 0.551 0.907
Mo 0.299 0.313 0.526
Mo 0.754 0.627 0.449
Mo 0.026 0.090 0.654
O 0.714 0.060 0.622
O 0.096 0.369 0.387
O 0.888 0.399 0.763
O 0.560 0.754 0.525
O 0.293 0.474 0.994
O 0.863 0.502 0.040
O 0.603 0.437 0.362
O 0.989 0.613 0.587
O 0.144 0.909 0.596
O 0.480 0.187 0.445
O 0.934 0.938 0.195
O 0.895 0.695 0.335
O 0.763 0.692 0.896
O 0.389 0.230 0.116
O 0.128 0.115 0.837
O 0.425 0.948 0.198
O 0.373 0.656 0.254
O 0.684 0.995 0.854
O 0.016 0.135 0.477
O 0.297 0.265 0.696
O 0.219 0.717 0.907
O 0.547 0.970 0.952
O 0.470 0.492 0.619
O 0.907 0.229 0.110
La has 8 O at 2.34–2.71 Å; Pr has 7 or 8 O at 2.10–2.73 Å; Mo has 4 or 5 O at 1.71–2.08 Å, not counting any longer bonds; O–O contacts of 1.50 Å.
Volume 14.09 Å³/atom. Energy +4.7 meV/atom.
By those neighbours, the La polyhedra share edges with one another and form a three-dimensional network; the Pr polyhedra share edges with one another and form chains; the Mo polyhedra share edges with one another and form isolated groups. All the bonds between cations and anions together form a three-dimensional network.

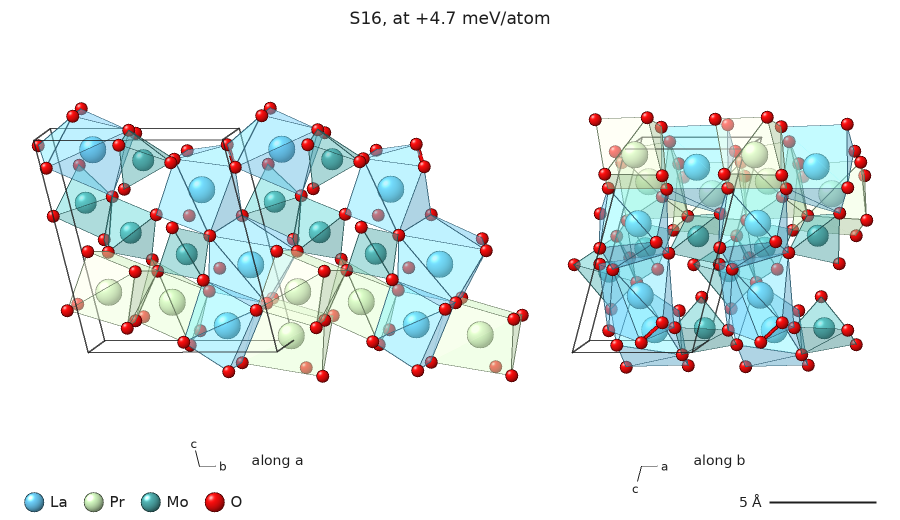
S16, at +4.7 meV/atom, seen along a (left) and along b (right), with its conventional cell outlined. Polyhedra are drawn round La, Pr and Mo.

S17, with 35 atoms in the cell that was calculated:
P1; a 5.339, b 8.653, c 10.539, α 78.4, β 76.0, γ 89.6
La 0.113 0.612 0.463
La 0.509 0.423 0.744
La 0.297 0.497 0.116
La 0.390 0.991 0.944
Pr 0.611 0.895 0.570
Pr 0.235 0.044 0.316
Pr 0.770 0.810 0.209
Mo 0.840 0.220 0.036
Mo 0.718 0.356 0.361
Mo 0.013 0.116 0.699
Mo 0.936 0.695 0.816
O 0.684 0.553 0.897
O 0.931 0.562 0.275
O 0.700 0.340 0.158
O 0.272 0.974 0.726
O 0.301 0.773 0.162
O 0.969 0.083 0.898
O 0.772 0.875 0.782
O 0.429 0.831 0.404
O 0.938 0.855 0.381
O 0.108 0.362 0.950
O 0.582 0.259 0.950
O 0.222 0.645 0.697
O 0.560 0.041 0.145
O 0.775 0.654 0.642
O 0.672 0.161 0.733
O 0.037 0.070 0.128
O 0.053 0.280 0.295
O 0.164 0.307 0.653
O 0.448 0.480 0.331
O 0.531 0.749 0.059
O 0.014 0.055 0.542
O 0.070 0.714 0.952
O 0.559 0.161 0.409
O 0.740 0.396 0.516
La has 7 to 9 O at 2.36–2.77 Å; Pr has 7 O at 2.17–2.70 Å (uncounted ones from 2.79); Mo has 4 to 6 O at 1.76–2.20 Å (uncounted ones from 2.30); O–O contacts of 1.47 Å.
Volume 13.21 Å³/atom. Energy +4.8 meV/atom.
By those neighbours, the La polyhedra share corners and edges with one another and form a three-dimensional network; the Pr polyhedra share edges with one another and form chains; the Mo polyhedra share corners with one another and form isolated groups. All the bonds between cations and anions together form a three-dimensional network.

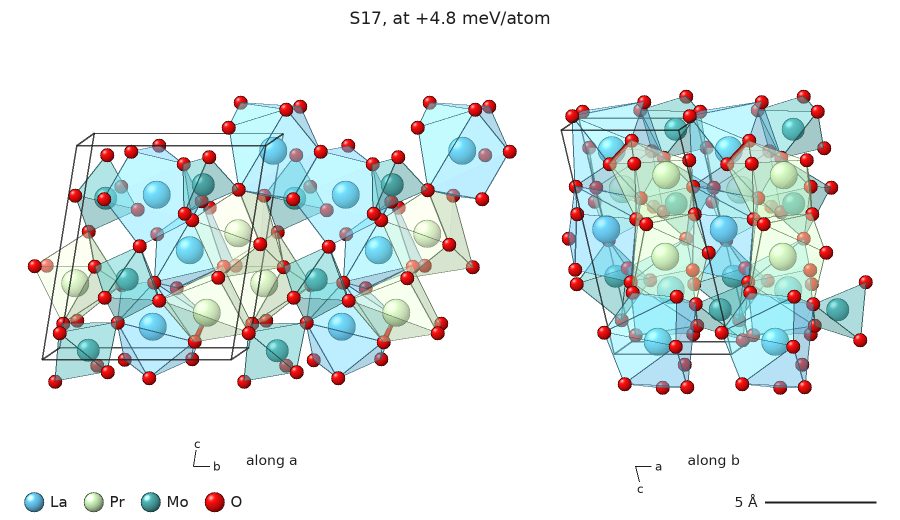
S17, at +4.8 meV/atom, seen along a (left) and along b (right), with its conventional cell outlined. Polyhedra are drawn round La, Pr and Mo.

S18, with 35 atoms in the cell that was calculated:
P1; a 7.029, b 7.207, c 9.984, α 107.8, β 92.3, γ 91.0
La 0.022 0.696 0.449
La 0.776 0.902 0.834
La 0.314 0.219 0.416
La 0.270 0.115 0.759
Pr 0.437 0.593 0.144
Pr 0.754 0.340 0.669
Pr 0.266 0.634 0.789
Mo 0.413 0.030 0.064
Mo 0.541 0.774 0.514
Mo 0.966 0.473 0.005
Mo 0.848 0.126 0.294
O 0.744 0.475 0.077
O 0.053 0.226 0.580
O 0.389 0.933 0.218
O 0.001 0.954 0.327
O 0.243 0.450 0.932
O 0.663 0.746 0.355
O 0.527 0.127 0.934
O 0.681 0.008 0.627
O 0.355 0.575 0.440
O 0.505 0.764 0.970
O 0.058 0.440 0.606
O 0.432 0.367 0.673
O 0.720 0.627 0.581
O 0.399 0.276 0.188
O 0.920 0.618 0.888
O 0.669 0.205 0.418
O 0.329 0.939 0.509
O 0.099 0.579 0.171
O 0.063 0.825 0.694
O 0.188 0.974 0.972
O 0.449 0.807 0.718
O 0.937 0.227 0.875
O 0.003 0.329 0.314
O 0.752 0.041 0.120
La has 9 or 10 O at 2.34–2.82 Å; Pr has 7 or 8 O at 2.07–2.73 Å; Mo has 4 to 6 O at 1.75–2.10 Å, not counting any longer bonds; O–O contacts of 1.48 Å.
Volume 13.74 Å³/atom. Energy +4.8 meV/atom.

S19, with 35 atoms in the cell that was calculated:
P1; a 5.652, b 8.979, c 10.508, α 105.4, β 105.4, γ 92.1
La 0.606 0.729 0.108
La 0.545 0.255 0.933
La 0.262 0.902 0.374
La 0.078 0.993 0.021
Pr 0.196 0.427 0.193
Pr 0.723 0.162 0.270
Pr 0.417 0.758 0.735
Mo 0.001 0.553 0.907
Mo 0.301 0.316 0.529
Mo 0.754 0.630 0.453
Mo 0.026 0.090 0.653
O 0.712 0.051 0.610
O 0.095 0.371 0.389
O 0.889 0.405 0.760
O 0.558 0.751 0.531
O 0.292 0.476 0.995
O 0.861 0.503 0.037
O 0.605 0.439 0.365
O 0.995 0.618 0.592
O 0.155 0.913 0.604
O 0.482 0.194 0.447
O 0.932 0.939 0.198
O 0.893 0.700 0.340
O 0.774 0.701 0.900
O 0.387 0.231 0.117
O 0.113 0.127 0.837
O 0.428 0.947 0.200
O 0.371 0.656 0.257
O 0.666 0.997 0.841
O 0.020 0.136 0.477
O 0.300 0.267 0.698
O 0.228 0.715 0.905
O 0.540 0.972 0.944
O 0.470 0.496 0.625
O 0.902 0.231 0.110
La has 7 or 8 O at 2.33–2.75 Å; Pr has 7 or 8 O at 2.11–2.60 Å; Mo has 4 or 5 O at 1.70–2.08 Å, not counting any longer bonds; O–O contacts of 1.50 Å.
Volume 14.07 Å³/atom. Energy +4.9 meV/atom.

S60, with 35 atoms in the cell that was calculated:
P1; a 5.596, b 8.552, c 11.133, α 72.4, β 76.7, γ 85.8
La 0.337 0.318 0.066
La 0.910 0.032 0.961
La 0.238 0.805 0.251
La 0.067 0.953 0.582
Pr 0.479 0.776 0.854
Pr 0.016 0.531 0.802
Pr 0.651 0.654 0.537
Mo 0.724 0.064 0.327
Mo 0.827 0.607 0.081
Mo 0.170 0.428 0.481
Mo 0.469 0.194 0.775
O 0.249 0.033 0.775
O 0.975 0.524 0.378
O 0.299 0.718 0.682
O 0.790 0.146 0.440
O 0.702 0.498 0.963
O 0.187 0.571 0.952
O 0.411 0.577 0.413
O 0.969 0.446 0.627
O 0.722 0.061 0.731
O 0.481 0.903 0.399
O 0.977 0.065 0.186
O 0.241 0.227 0.480
O 0.170 0.273 0.887
O 0.505 0.620 0.144
O 0.849 0.787 0.915
O 0.534 0.210 0.245
O 0.936 0.422 0.172
O 0.393 0.980 0.986
O 0.944 0.853 0.424
O 0.787 0.724 0.694
O 0.639 0.265 0.870
O 0.487 0.020 0.088
O 0.456 0.365 0.639
O 0.946 0.762 0.134
La has 7 or 8 O at 2.35–2.85 Å (uncounted ones from 2.84); Pr has 6 or 8 O at 2.16–2.70 Å; Mo has 4 or 5 O at 1.73–2.08 Å, not counting any longer bonds; O–O contacts of 1.49 Å.
Volume 14.12 Å³/atom. Energy +8.0 meV/atom.
By those neighbours, the La polyhedra share corners and edges with one another and form sheets; the Pr polyhedra share corners and edges with one another and form chains; no two Mo share an anion. All the bonds between cations and anions together form a three-dimensional network.

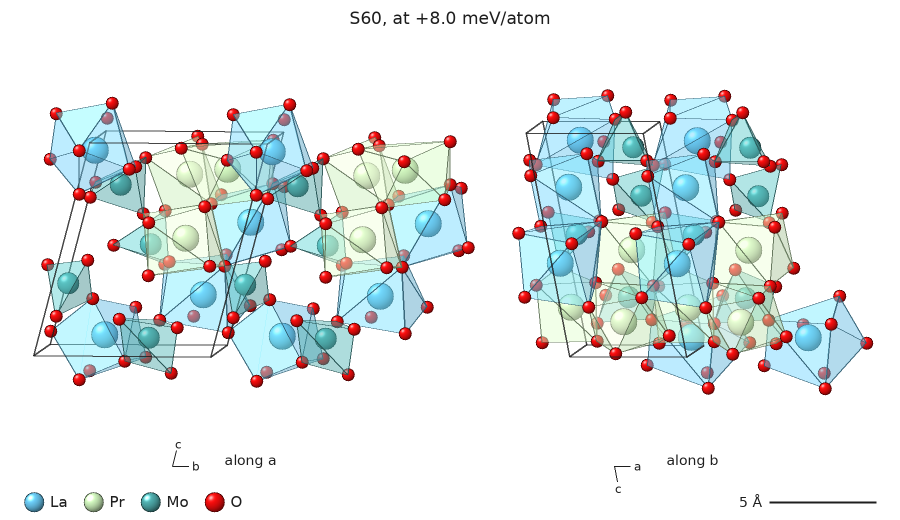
S60, at +8.0 meV/atom, seen along a (left) and along b (right), with its conventional cell outlined. Polyhedra are drawn round La, Pr and Mo.

S79, with 35 atoms in the cell that was calculated:
P1; a 6.914, b 7.265, c 10.197, α 71.2, β 87.9, γ 89.9
La 0.007 0.716 0.548
La 0.801 0.937 0.144
La 0.316 0.215 0.589
La 0.461 0.594 0.877
Pr 0.285 0.615 0.242
Pr 0.785 0.285 0.357
Pr 0.266 0.126 0.239
Mo 0.396 0.048 0.938
Mo 0.525 0.771 0.480
Mo 0.992 0.492 0.992
Mo 0.854 0.136 0.716
O 0.932 0.252 0.151
O 0.749 0.566 0.435
O 0.409 0.287 0.802
O 0.004 0.345 0.678
O 0.254 0.442 0.077
O 0.648 0.673 0.642
O 0.485 0.785 0.041
O 0.790 0.604 0.287
O 0.337 0.928 0.508
O 0.517 0.142 0.063
O 0.088 0.295 0.390
O 0.482 0.311 0.335
O 0.748 0.949 0.418
O 0.385 0.940 0.792
O 0.772 0.456 0.923
O 0.669 0.184 0.595
O 0.339 0.571 0.500
O 0.124 0.580 0.827
O 0.089 0.837 0.307
O 0.161 0.037 0.014
O 0.496 0.841 0.288
O 0.956 0.688 0.053
O 0.007 0.970 0.671
O 0.759 0.044 0.885
La has 7 to 10 O at 2.37–2.85 Å; Pr has 7 or 9 O at 2.12–2.72 Å; Mo has 4 or 5 O at 1.74–2.02 Å, not counting any longer bonds; O–O contacts of 1.46 Å.
Volume 13.85 Å³/atom. Energy +9.1 meV/atom.
By those neighbours, the La polyhedra share corners and edges with one another and form a three-dimensional network; the Pr polyhedra share corners, edges and faces with one another and form sheets; no two Mo share an anion. All the bonds between cations and anions together form a three-dimensional network.

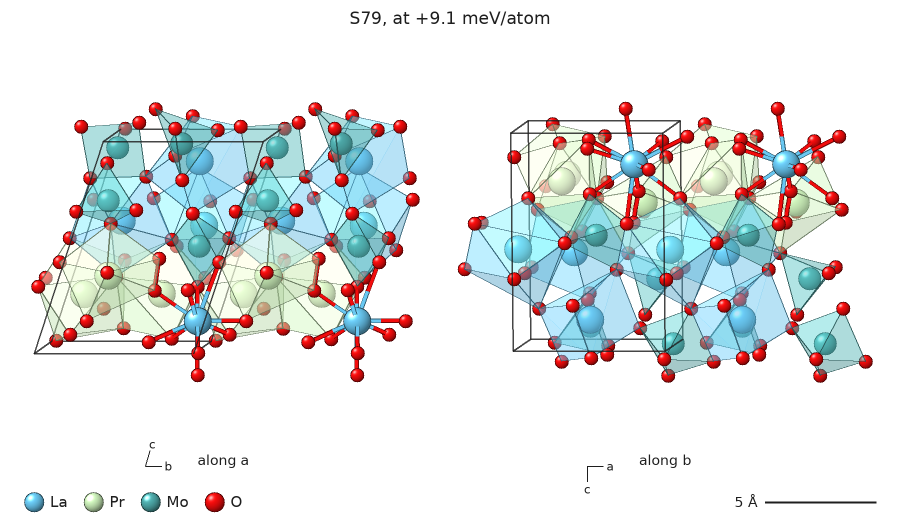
S79, at +9.1 meV/atom, seen along a (left) and along b (right), with its conventional cell outlined. Polyhedra are drawn round La, Pr and Mo where four to nine neighbours enclose it.

S111, with 35 atoms in the cell that was calculated:
P1; a 7.020, b 7.238, c 10.047, α 70.7, β 87.5, γ 89.8
La 0.986 0.273 0.436
La 0.217 0.071 0.841
La 0.683 0.779 0.412
La 0.546 0.399 0.120
Pr 0.743 0.869 0.750
Pr 0.214 0.640 0.661
Pr 0.726 0.376 0.757
Mo 0.599 0.951 0.056
Mo 0.471 0.235 0.513
Mo 0.019 0.506 0.000
Mo 0.148 0.846 0.283
O 0.082 0.363 0.887
O 0.105 0.957 0.574
O 0.884 0.393 0.165
O 0.986 0.012 0.316
O 0.754 0.542 0.919
O 0.349 0.242 0.358
O 0.488 0.846 0.931
O 0.293 0.975 0.628
O 0.654 0.423 0.459
O 0.497 0.215 0.952
O 0.896 0.624 0.615
O 0.537 0.625 0.674
O 0.264 0.359 0.572
O 0.230 0.516 0.085
O 0.605 0.054 0.204
O 0.327 0.777 0.409
O 0.671 0.049 0.505
O 0.605 0.707 0.190
O 0.916 0.185 0.694
O 0.828 0.994 0.973
O 0.530 0.153 0.710
O 0.056 0.755 0.867
O 0.999 0.639 0.314
O 0.244 0.938 0.109
La has 7 to 10 O at 2.37–2.96 Å; Pr has 6 to 9 O at 2.14–2.77 Å (uncounted ones from 2.86); Mo has 4 or 5 O at 1.75–2.04 Å, not counting any longer bonds; O–O contacts of 1.46 Å.
Volume 13.75 Å³/atom. Energy +10.4 meV/atom.
By those neighbours, the La polyhedra share corners and edges with one another and form a three-dimensional network; the Pr polyhedra share corners, edges and faces with one another and form sheets; no two Mo share an anion. All the bonds between cations and anions together form a three-dimensional network.

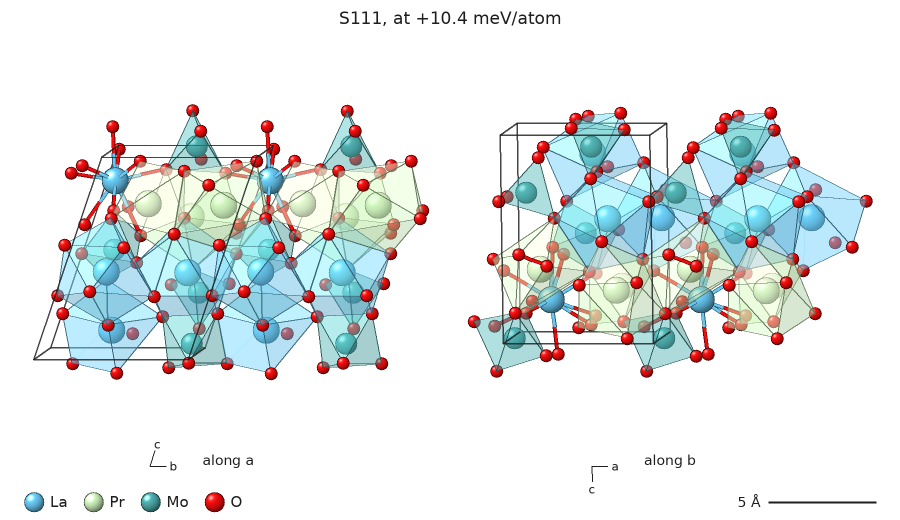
S111, at +10.4 meV/atom, seen along a (left) and along b (right), with its conventional cell outlined. Polyhedra are drawn round La, Pr and Mo where four to nine neighbours enclose it.

The lowest state's formation energy from the elements is -2.875 eV per atom. It lies at +49.8 meV/atom against the lowest mixture of the competing phases that were tried. At 0 K in this potential, La4Pr3Mo4O24 is unstable against decomposition into La2Mo2O9, Pr2MoO6, La2MoO6 and O2. In this potential, at 100, 200, 300, 450, 600, 750 and 900 K La4Pr3Mo4O24 is unstable, and would split into La2Mo2O9, La2MoO6, Pr2MoO6 and O2 gas.
